# Thermal expansion and heat capacity: Tl2GaRhF6, polymorph S1

The nominal charges in Tl2GaRhF6 are Tl +1, Ga +1, Rh +3 and F -1.

The phonons here are calculated in the learned interatomic potential that was used for the structure search.

A harmonic crystal doesn't expand. A real one does because its frequencies change with strain, so that straining it can lower the phonons' free energy at the cost of some elastic energy. Two routes are taken. The first expands to first order about the static structure, which gives every direction. The second finds the least of the free energy over several volumes, which also gives the bulk modulus against temperature, but it keeps the static shape of the cell at each volume. Neither includes the change of frequency that the phonons' own amplitudes bring.

## Polymorph S1

The structure (P-1, 40 atoms) was taken from DFT and relaxed again in the learned potential, since phonons need a structure at rest in the forces that are used. Its volume went from 15.460 to 15.470 Å³ per atom, a change of 0.1%, and the furthest that an atom moved within the cell was 0.049 Å. The conventional cell is then a = 5.546, b = 10.434 and c = 11.174 Å, with α = 105.1°, β = 95.4° and γ = 93.8°.

The force constants come from moving each of the 40 atoms of the primitive cell by ±0.02 Å along three axes, in a supercell of 2840 atoms whose shortest repeat is 36.5 Å. On a mesh of 12×6×6 wave vectors, which avoids Γ, the frequencies reach 17.73 THz and average 7.00 THz. The lowest is 0.17 THz, so none is imaginary.

The mesh's modes are spread as follows, per atom of the crystal. Each mode is divided among the elements by their shares of its kinetic energy.

| Frequency (THz) | All | F | Ga | Rh | Tl |
| --- | --- | --- | --- | --- | --- |
| 0.00 to 0.59 | 0.0093 | 0.0013 | 0.0008 | 0.0012 | 0.0059 |
| 0.59 to 1.18 | 0.2016 | 0.0133 | 0.0064 | 0.0062 | 0.1757 |
| 1.18 to 1.77 | 0.2314 | 0.0242 | 0.0093 | 0.0129 | 0.1850 |
| 1.77 to 2.36 | 0.1937 | 0.0341 | 0.0095 | 0.0161 | 0.1341 |
| 2.36 to 2.95 | 0.1376 | 0.0600 | 0.0217 | 0.0142 | 0.0417 |
| 2.95 to 3.55 | 0.1512 | 0.0897 | 0.0269 | 0.0166 | 0.0180 |
| 3.55 to 4.14 | 0.1324 | 0.0848 | 0.0178 | 0.0203 | 0.0095 |
| 4.14 to 4.73 | 0.1093 | 0.0658 | 0.0077 | 0.0309 | 0.0049 |
| 4.73 to 5.32 | 0.1162 | 0.0761 | 0.0094 | 0.0273 | 0.0034 |
| 5.32 to 5.91 | 0.1289 | 0.0941 | 0.0082 | 0.0228 | 0.0038 |
| 5.91 to 6.50 | 0.1110 | 0.0780 | 0.0058 | 0.0212 | 0.0060 |
| 6.50 to 7.09 | 0.1027 | 0.0532 | 0.0097 | 0.0324 | 0.0074 |
| 7.09 to 7.68 | 0.1306 | 0.0932 | 0.0137 | 0.0222 | 0.0015 |
| 7.68 to 8.27 | 0.1852 | 0.1427 | 0.0291 | 0.0122 | 0.0011 |
| 8.27 to 8.86 | 0.1459 | 0.1112 | 0.0281 | 0.0058 | 0.0008 |
| 8.86 to 9.45 | 0.0690 | 0.0566 | 0.0088 | 0.0034 | 0.0003 |
| 9.45 to 10.05 | 0.0927 | 0.0810 | 0.0064 | 0.0050 | 0.0002 |
| 10.05 to 10.64 | 0.0620 | 0.0570 | 0.0026 | 0.0024 | 0.0001 |
| 10.64 to 11.23 | 0.0808 | 0.0679 | 0.0072 | 0.0057 | 0.0001 |
| 11.23 to 11.82 | 0.0825 | 0.0636 | 0.0130 | 0.0058 | 0.0001 |
| 11.82 to 12.41 | 0.0510 | 0.0433 | 0.0065 | 0.0012 | 0.0000 |
| 12.41 to 13.00 | 0.0196 | 0.0155 | 0.0038 | 0.0003 | 0.0000 |
| 13.00 to 13.59 | 0.0554 | 0.0506 | 0.0020 | 0.0028 | 0.0000 |
| 13.59 to 14.18 | 0.0617 | 0.0533 | 0.0033 | 0.0051 | 0.0000 |
| 14.18 to 14.77 | 0.0610 | 0.0485 | 0.0111 | 0.0014 | 0.0000 |
| 14.77 to 15.36 | 0.0480 | 0.0409 | 0.0063 | 0.0009 | 0.0000 |
| 15.36 to 15.96 | 0.0949 | 0.0826 | 0.0099 | 0.0024 | 0.0000 |
| 15.96 to 16.55 | 0.0443 | 0.0398 | 0.0042 | 0.0003 | 0.0000 |
| 16.55 to 17.14 | 0.0400 | 0.0290 | 0.0110 | 0.0001 | 0.0000 |
| 17.14 to 17.73 | 0.0500 | 0.0486 | 0.0001 | 0.0013 | 0.0000 |

### Heat capacity and entropy

With x = hν/kT, a mode adds k·x²eˣ/(eˣ − 1)² to the heat capacity, k[x/(eˣ − 1) − ln(1 − e⁻ˣ)] to the entropy, and hν/2 + kT ln(1 − e⁻ˣ) to the free energy. These are averaged over the mesh, and given per atom. The mean square frequency is 71.12 THz², which corresponds to a Debye temperature of (h/k)·√(5⟨ν²⟩/3) = 523 K.

| T (K) | Free energy (meV) | Energy (meV) | Entropy (k) | Cv (k) | Cv (J/(g K)) |
| --- | --- | --- | --- | --- | --- |
| 0 | 43.41 | 43.41 | 0.0000 | 0.0000 | 0.0000 |
| 30 | 43.16 | 43.91 | 0.2898 | 0.4910 | 0.0587 |
| 40 | 42.84 | 44.41 | 0.4563 | 0.6725 | 0.0804 |
| 50 | 42.37 | 45.06 | 0.6244 | 0.8378 | 0.1002 |
| 75 | 40.58 | 47.28 | 1.0360 | 1.2082 | 0.1445 |
| 100 | 37.92 | 50.23 | 1.4281 | 1.5236 | 0.1822 |
| 125 | 34.44 | 53.80 | 1.7971 | 1.7845 | 0.2134 |
| 150 | 30.20 | 57.88 | 2.1418 | 1.9957 | 0.2386 |
| 200 | 19.60 | 67.19 | 2.7608 | 2.3001 | 0.2750 |
| 250 | 6.53 | 77.55 | 3.2966 | 2.4952 | 0.2983 |
| 300 | −8.71 | 88.59 | 3.7637 | 2.6232 | 0.3136 |
| 350 | −25.83 | 100.09 | 4.1750 | 2.7100 | 0.3240 |
| 400 | −44.62 | 111.91 | 4.5410 | 2.7709 | 0.3313 |
| 450 | −64.91 | 123.95 | 4.8701 | 2.8149 | 0.3366 |
| 500 | −86.54 | 136.15 | 5.1684 | 2.8476 | 0.3405 |
| 600 | −133.40 | 160.89 | 5.6919 | 2.8919 | 0.3458 |
| 700 | −184.42 | 185.94 | 6.1399 | 2.9195 | 0.3491 |
| 800 | −239.05 | 211.18 | 6.5310 | 2.9378 | 0.3513 |
| 900 | −296.86 | 236.56 | 6.8778 | 2.9506 | 0.3528 |
| 1000 | −357.49 | 262.03 | 7.1892 | 2.9598 | 0.3539 |

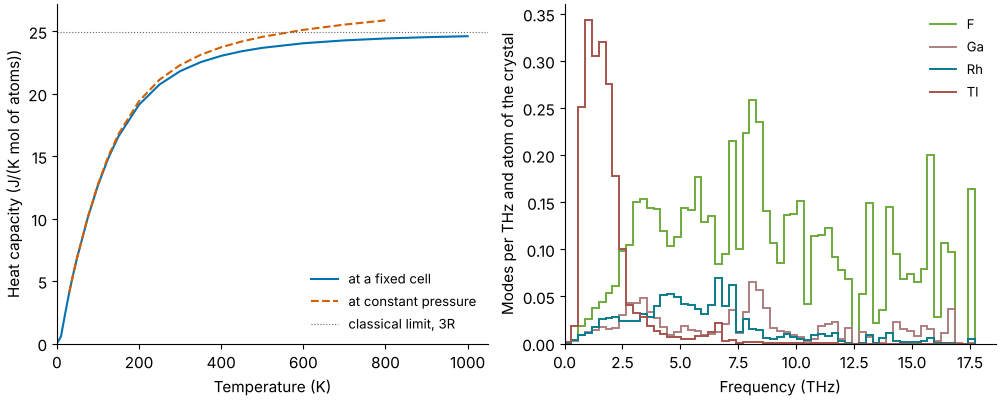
The lattice's heat capacity in S1 (left), and the density of the phonons from which it comes, divided among the elements by their shares of each mode's kinetic energy (right). The curve at constant pressure ends before the strain from warming passes 1.7% in the mean or 3% in one direction.

### Stiffness

The cell was strained by ±0.6% in each of the six Voigt directions, with shears as engineering strains, and its atoms were relaxed each time. x, y and z are the Cartesian axes in which the conventional cell's unit vectors are a = (1.000, 0.000, 0.000), b = (−0.066, 0.998, 0.000), c = (−0.094, −0.267, 0.959). Stresses are in GPa, and positive in tension.

| Strain | xx | yy | zz | yz | xz | xy | Energy (meV/atom) | Largest shift (Å) |
| --- | --- | --- | --- | --- | --- | --- | --- | --- |
| +xx | 0.372 | 0.174 | 0.176 | −0.005 | 0.015 | 0.009 | 0.109 | 0.016 |
| −xx | −0.405 | −0.188 | −0.192 | 0.007 | −0.007 | −0.014 | 0.118 | 0.016 |
| +yy | 0.176 | 0.403 | 0.296 | −0.003 | 0.005 | −0.006 | 0.118 | 0.018 |
| −yy | −0.189 | −0.420 | −0.311 | 0.004 | −0.004 | 0.007 | 0.122 | 0.018 |
| +zz | 0.177 | 0.295 | 0.569 | 0.076 | −0.006 | −0.012 | 0.166 | 0.017 |
| −zz | −0.194 | −0.310 | −0.592 | −0.081 | 0.009 | 0.011 | 0.172 | 0.015 |
| +yz | −0.009 | −0.005 | 0.076 | 0.198 | −0.007 | −0.011 | 0.058 | 0.010 |
| −yz | 0.003 | 0.003 | −0.082 | −0.197 | 0.011 | 0.011 | 0.057 | 0.010 |
| +xz | 0.007 | 0.003 | −0.012 | −0.008 | 0.112 | 0.010 | 0.034 | 0.008 |
| −xz | −0.015 | −0.006 | 0.003 | 0.007 | −0.109 | −0.011 | 0.032 | 0.009 |
| +xy | 0.009 | −0.008 | −0.013 | −0.010 | 0.010 | 0.098 | 0.030 | 0.012 |
| −xy | −0.014 | 0.005 | 0.010 | 0.012 | −0.010 | −0.099 | 0.029 | 0.012 |

Each column of the stiffness is the difference between two such stresses over 0.012. So C₁₁ = (0.372 − (−0.405))/0.012 = 64.8 GPa. Making the matrix symmetric and giving it the relaxed structure's symmetry changes no entry by more than 0.2 GPa.

| C (GPa) | xx | yy | zz | yz | xz | xy |
| --- | --- | --- | --- | --- | --- | --- |
| xx | 64.8 | 30.2 | 30.8 | −1.0 | 1.8 | 1.9 |
| yy | 30.2 | 68.6 | 50.4 | −0.7 | 0.7 | −1.1 |
| zz | 30.8 | 50.4 | 96.7 | 13.1 | −1.2 | −1.9 |
| yz | −1.0 | −0.7 | 13.1 | 32.9 | −1.4 | −1.9 |
| xz | 1.8 | 0.7 | −1.2 | −1.4 | 18.4 | 1.7 |
| xy | 1.9 | −1.1 | −1.9 | −1.9 | 1.7 | 16.4 |

Its least eigenvalue is 15.2 GPa, so it resists every strain. Its inverse is the compliance S, and one over the sum of S's upper left nine entries is the static bulk modulus under even pressure, 47.2 GPa.

### Grüneisen parameters

The force constants were calculated again in each of the twelve strained cells. A mode with eigenvector e and angular frequency ω then has γᵢ = −⟨e|∂D/∂εᵢ|e⟩/(2ω²) = −∂ln ω/∂εᵢ, where D is the dynamical matrix, and its volume parameter is the mean of γ along x, y and z. The optical modes at Γ are these. Modes within 0.005 THz share their mean. No separate long-range electric term is added to the phonons, so the splitting of longitudinal from transverse optical modes is missing at Γ and rough near it.

| Mode | THz | Mostly | γ xx | γ yy | γ zz | γ volume |
| --- | --- | --- | --- | --- | --- | --- |
| 4 | 0.75 | Tl 97% | 1.69 | 7.26 | 3.06 | 4.00 |
| 5 | 0.77 | Tl 89% | 1.77 | 2.09 | 2.36 | 2.07 |
| 6 | 0.83 | Tl 71% | 11.38 | 3.64 | 4.34 | 6.45 |
| 7 | 1.00 | Tl 93% | 5.12 | 3.48 | 6.91 | 5.17 |
| 8 | 1.06 | Tl 95% | 2.40 | 1.72 | 1.29 | 1.81 |
| 9 | 1.14 | Tl 87% | 3.16 | 1.16 | 2.11 | 2.14 |
| 10 | 1.23 | Tl 79% | 0.41 | 2.51 | 1.67 | 1.53 |
| 11 | 1.25 | Tl 80% | 1.48 | 1.17 | 0.71 | 1.12 |
| 12 | 1.29 | Tl 69% | 0.98 | 1.97 | 0.94 | 1.29 |
| 13 | 1.35 | Tl 73% | 2.66 | 2.77 | 0.67 | 2.03 |
| 14 | 1.36 | Tl 86% | 2.06 | 2.02 | 1.79 | 1.96 |
| 15 | 1.36 | Tl 80% | 2.06 | 2.02 | 1.79 | 1.96 |
| 16 | 1.56 | Tl 65% | 2.78 | 2.36 | 3.75 | 2.97 |
| 17 | 1.62 | Tl 89% | 2.60 | 3.05 | 1.01 | 2.22 |
| 18 | 1.69 | Tl 86% | 2.00 | 3.60 | 1.29 | 2.30 |
| 19 | 1.71 | Tl 89% | 1.39 | 2.42 | 1.53 | 1.78 |
| 20 | 1.84 | Tl 80% | 1.82 | 1.45 | 1.90 | 1.73 |
| 21 | 1.86 | Tl 92% | 1.23 | 1.67 | 1.17 | 1.36 |
| 22 | 1.99 | Tl 76% | 1.52 | 1.93 | 1.90 | 1.78 |
| 23 | 2.07 | Tl 55% | 3.35 | 2.28 | 2.34 | 2.66 |
| 24 | 2.21 | Tl 90% | 1.73 | 2.46 | 2.24 | 2.14 |
| 25 | 2.31 | Tl 42% | 2.16 | 1.58 | 1.18 | 1.64 |
| 26 | 2.32 | Tl 56% | 2.08 | 1.71 | 1.30 | 1.70 |
| 27 | 2.41 | Tl 48% | 1.70 | 1.78 | 2.27 | 1.92 |
| 28 | 2.45 | Tl 66% | 1.09 | 0.98 | 0.43 | 0.83 |
| 29 | 2.73 | F 43% | 3.12 | 2.37 | 2.89 | 2.79 |
| 30 | 2.75 | F 45% | 1.89 | 1.93 | 1.89 | 1.91 |
| 31 | 2.89 | F 51% | 1.38 | 1.70 | 1.69 | 1.59 |
| 32 | 2.96 | F 65% | 3.75 | 1.20 | 0.29 | 1.75 |
| 33 | 3.12 | F 88% | 1.44 | 0.26 | 1.56 | 1.08 |
| 34 | 3.14 | F 53% | 2.79 | 1.33 | 1.49 | 1.87 |
| 35 | 3.26 | F 59% | 0.63 | 2.12 | 1.11 | 1.28 |
| 36 | 3.49 | F 74% | 0.83 | 1.55 | 1.48 | 1.29 |
| 37 | 3.57 | F 53% | 1.03 | 1.40 | 1.38 | 1.27 |
| 38 | 3.72 | F 71% | 1.65 | 0.61 | 0.66 | 0.98 |
| 39 | 3.75 | F 76% | 1.43 | 0.73 | 0.78 | 0.98 |
| 40 | 3.81 | F 44% | 0.69 | 0.77 | 0.63 | 0.70 |
| 41 | 3.90 | F 50% | 0.50 | 1.10 | 0.55 | 0.72 |
| 42 | 3.99 | F 64% | 1.54 | 0.75 | 0.76 | 1.02 |
| 43 | 4.19 | F 78% | 1.40 | 1.07 | 0.48 | 0.99 |
| 44 | 4.26 | F 57% | 0.50 | 0.81 | 0.45 | 0.59 |
| 45 | 4.29 | F 57% | 0.81 | 0.88 | 1.01 | 0.90 |
| 46 | 4.57 | F 73% | 1.00 | 1.58 | 1.26 | 1.28 |
| 47 | 4.84 | F 59% | 0.36 | 0.81 | 1.14 | 0.77 |
| 48 | 4.89 | F 49% | 0.63 | 0.92 | 0.75 | 0.77 |
| 49 | 4.96 | F 88% | 2.37 | 2.61 | 1.54 | 2.18 |
| 50 | 5.05 | F 69% | 0.58 | 1.06 | 1.06 | 0.90 |
| 51 | 5.15 | F 64% | 1.29 | 1.39 | 1.02 | 1.23 |
| 52 | 5.24 | F 58% | 1.09 | 1.28 | 0.79 | 1.05 |
| 53 | 5.39 | F 79% | 1.06 | 0.86 | 0.82 | 0.91 |
| 54 | 5.56 | F 78% | 1.22 | 1.82 | 1.75 | 1.60 |
| 55 | 5.62 | F 83% | 1.30 | 1.34 | 0.96 | 1.20 |
| 56 | 5.79 | F 77% | 1.16 | 1.57 | 1.15 | 1.29 |
| 57 | 5.91 | F 84% | 0.46 | 0.76 | 0.71 | 0.64 |
| 58 | 6.08 | Rh 39% | 1.00 | 0.75 | 0.67 | 0.81 |
| 59 | 6.16 | Rh 66% | 1.86 | 1.18 | 0.81 | 1.28 |
| 60 | 6.38 | F 59% | 0.73 | 0.65 | 0.77 | 0.72 |
| 61 | 6.40 | F 95% | 0.13 | 0.38 | 0.46 | 0.33 |
| 62 | 6.53 | F 44% | 1.25 | 0.56 | 0.59 | 0.80 |
| 63 | 6.55 | Rh 46% | 1.62 | 1.61 | 1.26 | 1.49 |
| 64 | 6.91 | Rh 56% | 0.58 | 0.90 | 0.61 | 0.70 |
| 65 | 6.94 | F 61% | 0.61 | 0.83 | 0.96 | 0.80 |
| 66 | 7.01 | F 67% | 0.37 | −0.06 | −0.07 | 0.08 |
| 67 | 7.16 | F 68% | 0.60 | 0.15 | 0.00 | 0.25 |
| 68 | 7.19 | F 77% | 0.58 | 0.63 | 0.52 | 0.58 |
| 69 | 7.22 | F 84% | 0.37 | 0.39 | 0.72 | 0.49 |
| 70 | 7.58 | F 99% | 0.02 | 0.11 | 0.37 | 0.17 |
| 71 | 7.64 | F 65% | 0.56 | 0.66 | 0.42 | 0.55 |
| 72 | 7.68 | F 71% | 0.40 | 0.55 | 0.65 | 0.53 |
| 73 | 7.81 | F 97% | 0.40 | 0.59 | 0.82 | 0.60 |
| 74 | 7.92 | F 98% | 0.52 | 0.53 | 0.38 | 0.48 |
| 75 | 7.93 | F 61% | 0.32 | 0.78 | 0.56 | 0.55 |
| 76 | 8.10 | F 56% | 0.17 | 0.18 | −0.04 | 0.10 |
| 77 | 8.17 | F 96% | 0.40 | 0.75 | 0.68 | 0.61 |
| 78 | 8.20 | F 60% | 0.02 | 0.02 | 0.12 | 0.05 |
| 79 | 8.28 | F 96% | 0.51 | 0.45 | 0.48 | 0.48 |
| 80 | 8.33 | F 48% | 0.06 | 0.14 | −0.09 | 0.04 |
| 81 | 8.52 | F 99% | 0.31 | 0.39 | 0.11 | 0.27 |
| 82 | 8.61 | F 64% | 0.10 | 0.23 | −0.01 | 0.11 |
| 83 | 8.77 | F 62% | 0.13 | 0.37 | 0.42 | 0.31 |
| 84 | 9.02 | F 97% | 1.14 | 1.02 | 0.66 | 0.94 |
| 85 | 9.11 | F 72% | 0.11 | 0.78 | 0.67 | 0.52 |
| 86 | 9.28 | F 61% | 0.32 | 0.88 | 0.80 | 0.67 |
| 87 | 9.40 | F 69% | 0.26 | 0.85 | 0.89 | 0.67 |
| 88 | 9.55 | F 92% | 0.34 | 0.83 | 1.10 | 0.76 |
| 89 | 9.63 | F 95% | 0.63 | 1.14 | 0.93 | 0.90 |
| 90 | 9.78 | F 95% | 0.30 | 0.65 | 1.13 | 0.70 |
| 91 | 9.98 | F 97% | 0.39 | 1.06 | 0.88 | 0.78 |
| 92 | 10.16 | F 98% | 0.44 | 0.91 | 1.04 | 0.80 |
| 93 | 10.45 | F 93% | 0.25 | 0.55 | 1.06 | 0.62 |
| 94 | 10.99 | F 73% | 0.12 | 0.76 | 1.09 | 0.66 |
| 95 | 11.05 | F 94% | 0.47 | 0.64 | 0.84 | 0.65 |
| 96 | 11.20 | F 75% | 0.18 | 0.52 | 1.40 | 0.70 |
| 97 | 11.36 | F 100% | 0.83 | 0.55 | 0.62 | 0.66 |
| 98 | 11.55 | F 70% | 0.09 | 0.79 | 1.28 | 0.72 |
| 99 | 11.83 | F 96% | 0.79 | 1.14 | 1.12 | 1.02 |
| 100 | 11.95 | F 61% | 0.18 | 0.90 | 1.59 | 0.89 |
| 101 | 12.14 | F 76% | 0.32 | 1.43 | 1.12 | 0.96 |
| 102 | 13.04 | F 78% | −0.25 | 0.37 | 0.49 | 0.20 |
| 103 | 13.07 | F 90% | 0.36 | 0.43 | 1.09 | 0.63 |
| 104 | 13.40 | F 98% | 0.57 | 0.37 | 0.80 | 0.58 |
| 105 | 13.85 | F 89% | 0.12 | 0.98 | 2.01 | 1.03 |
| 106 | 13.93 | F 93% | 0.14 | 0.80 | 1.58 | 0.84 |
| 107 | 14.15 | F 76% | 1.02 | 0.35 | 0.64 | 0.67 |
| 108 | 14.37 | F 85% | 0.01 | 0.75 | 1.96 | 0.91 |
| 109 | 14.51 | F 74% | 0.71 | 0.54 | 0.69 | 0.65 |
| 110 | 14.91 | F 84% | 1.09 | 1.42 | 1.31 | 1.27 |
| 111 | 15.34 | F 88% | 0.23 | 0.93 | 1.72 | 0.96 |
| 112 | 15.66 | F 77% | 0.22 | 0.58 | 1.06 | 0.62 |
| 113 | 15.80 | F 82% | 0.14 | 0.68 | 1.53 | 0.78 |
| 114 | 15.90 | F 100% | 0.44 | 0.37 | 0.55 | 0.45 |
| 115 | 16.18 | F 85% | 0.33 | 0.81 | 1.42 | 0.85 |
| 116 | 16.39 | F 73% | 0.77 | 0.18 | −0.14 | 0.27 |
| 117 | 16.47 | F 99% | 0.62 | 0.89 | 0.67 | 0.73 |
| 118 | 16.68 | F 71% | 0.64 | 0.18 | 0.01 | 0.27 |
| 119 | 17.50 | F 100% | 0.15 | 0.46 | 0.99 | 0.53 |
| 120 | 17.67 | F 95% | 0.17 | 0.51 | 0.98 | 0.55 |

Over the whole mesh, with the branches numbered by frequency at each wave vector:

| Branch | Range (THz) | Mean γ | Its standard deviation | Heat capacity at 300 K (k) | Mostly |
| --- | --- | --- | --- | --- | --- |
| 1 | 0.17 to 0.80 | 2.70 | 0.94 | 0.999 | Tl 81% |
| 2 | 0.19 to 0.83 | 2.50 | 0.82 | 0.999 | Tl 84% |
| 3 | 0.38 to 0.91 | 2.84 | 0.70 | 0.999 | Tl 90% |
| 4 | 0.74 to 0.99 | 2.67 | 0.64 | 0.998 | Tl 89% |
| 5 | 0.77 to 1.04 | 2.86 | 0.81 | 0.998 | Tl 86% |
| 6 | 0.84 to 1.11 | 2.96 | 0.77 | 0.998 | Tl 87% |
| 7 | 0.93 to 1.15 | 2.80 | 0.68 | 0.998 | Tl 88% |
| 8 | 0.97 to 1.21 | 2.36 | 0.69 | 0.997 | Tl 87% |
| 9 | 1.06 to 1.25 | 2.02 | 0.63 | 0.997 | Tl 86% |
| 10 | 1.13 to 1.35 | 1.98 | 0.49 | 0.997 | Tl 83% |
| 11 | 1.18 to 1.45 | 1.89 | 0.43 | 0.996 | Tl 80% |
| 12 | 1.25 to 1.54 | 1.92 | 0.49 | 0.996 | Tl 79% |
| 13 | 1.28 to 1.56 | 1.96 | 0.47 | 0.995 | Tl 78% |
| 14 | 1.35 to 1.67 | 1.86 | 0.42 | 0.995 | Tl 77% |
| 15 | 1.39 to 1.73 | 1.71 | 0.36 | 0.995 | Tl 76% |
| 16 | 1.54 to 1.77 | 1.89 | 0.37 | 0.994 | Tl 79% |
| 17 | 1.60 to 1.85 | 1.86 | 0.39 | 0.994 | Tl 79% |
| 18 | 1.65 to 1.90 | 1.78 | 0.27 | 0.993 | Tl 76% |
| 19 | 1.69 to 1.95 | 1.74 | 0.28 | 0.993 | Tl 76% |
| 20 | 1.75 to 2.02 | 1.77 | 0.28 | 0.992 | Tl 75% |
| 21 | 1.76 to 2.07 | 1.80 | 0.28 | 0.992 | Tl 74% |
| 22 | 1.83 to 2.11 | 1.85 | 0.26 | 0.991 | Tl 76% |
| 23 | 2.02 to 2.17 | 1.92 | 0.30 | 0.991 | Tl 74% |
| 24 | 2.08 to 2.28 | 1.88 | 0.28 | 0.990 | Tl 66% |
| 25 | 2.15 to 2.37 | 1.90 | 0.30 | 0.989 | Tl 57% |
| 26 | 2.23 to 2.51 | 1.75 | 0.29 | 0.988 | Tl 43% |
| 27 | 2.39 to 2.55 | 1.32 | 0.27 | 0.987 | Tl 47% |
| 28 | 2.44 to 2.67 | 1.64 | 0.31 | 0.986 | F 39% |
| 29 | 2.53 to 2.79 | 1.80 | 0.29 | 0.985 | F 46% |
| 30 | 2.67 to 2.88 | 1.78 | 0.27 | 0.984 | F 47% |
| 31 | 2.80 to 3.01 | 1.65 | 0.21 | 0.982 | F 54% |
| 32 | 2.91 to 3.12 | 1.74 | 0.20 | 0.981 | F 54% |
| 33 | 3.06 to 3.20 | 1.75 | 0.23 | 0.979 | F 65% |
| 34 | 3.12 to 3.30 | 1.55 | 0.22 | 0.978 | F 61% |
| 35 | 3.23 to 3.43 | 1.54 | 0.25 | 0.977 | F 58% |
| 36 | 3.33 to 3.57 | 1.31 | 0.25 | 0.975 | F 60% |
| 37 | 3.38 to 3.64 | 1.24 | 0.21 | 0.974 | F 60% |
| 38 | 3.46 to 3.72 | 1.12 | 0.21 | 0.973 | F 64% |
| 39 | 3.54 to 3.82 | 1.03 | 0.17 | 0.972 | F 67% |
| 40 | 3.71 to 3.93 | 1.04 | 0.18 | 0.969 | F 58% |
| 41 | 3.85 to 4.05 | 1.11 | 0.19 | 0.967 | F 61% |
| 42 | 3.98 to 4.17 | 1.14 | 0.23 | 0.966 | F 68% |
| 43 | 4.08 to 4.29 | 1.04 | 0.23 | 0.964 | F 66% |
| 44 | 4.18 to 4.36 | 0.96 | 0.23 | 0.962 | F 59% |
| 45 | 4.29 to 4.55 | 0.81 | 0.19 | 0.960 | F 55% |
| 46 | 4.47 to 4.67 | 1.17 | 0.22 | 0.956 | F 62% |
| 47 | 4.63 to 4.86 | 1.04 | 0.16 | 0.954 | F 60% |
| 48 | 4.70 to 4.97 | 0.98 | 0.22 | 0.951 | F 58% |
| 49 | 4.86 to 5.17 | 1.19 | 0.25 | 0.949 | F 68% |
| 50 | 4.99 to 5.27 | 1.04 | 0.33 | 0.946 | F 66% |
| 51 | 5.13 to 5.36 | 1.08 | 0.22 | 0.943 | F 73% |
| 52 | 5.25 to 5.49 | 0.98 | 0.16 | 0.941 | F 68% |
| 53 | 5.32 to 5.59 | 1.05 | 0.13 | 0.939 | F 69% |
| 54 | 5.47 to 5.70 | 1.18 | 0.18 | 0.936 | F 73% |
| 55 | 5.61 to 5.80 | 1.25 | 0.14 | 0.933 | F 73% |
| 56 | 5.73 to 5.88 | 1.24 | 0.16 | 0.931 | F 77% |
| 57 | 5.81 to 5.99 | 0.99 | 0.30 | 0.929 | F 79% |
| 58 | 5.92 to 6.14 | 0.74 | 0.19 | 0.926 | F 73% |
| 59 | 6.10 to 6.33 | 1.26 | 0.26 | 0.922 | F 63% |
| 60 | 6.29 to 6.44 | 0.62 | 0.29 | 0.918 | F 72% |
| 61 | 6.38 to 6.59 | 0.76 | 0.28 | 0.915 | F 67% |
| 62 | 6.42 to 6.78 | 0.92 | 0.15 | 0.912 | F 48% |
| 63 | 6.54 to 6.82 | 0.92 | 0.10 | 0.910 | Rh 40% |
| 64 | 6.71 to 7.01 | 0.71 | 0.13 | 0.905 | F 53% |
| 65 | 6.90 to 7.16 | 0.45 | 0.22 | 0.901 | F 65% |
| 66 | 7.02 to 7.24 | 0.41 | 0.19 | 0.898 | F 66% |
| 67 | 7.12 to 7.28 | 0.50 | 0.13 | 0.897 | F 66% |
| 68 | 7.18 to 7.37 | 0.49 | 0.10 | 0.894 | F 70% |
| 69 | 7.23 to 7.43 | 0.61 | 0.16 | 0.892 | F 69% |
| 70 | 7.56 to 7.72 | 0.42 | 0.25 | 0.885 | F 84% |
| 71 | 7.60 to 7.77 | 0.36 | 0.23 | 0.883 | F 84% |
| 72 | 7.68 to 7.87 | 0.45 | 0.16 | 0.880 | F 73% |
| 73 | 7.81 to 8.01 | 0.53 | 0.15 | 0.877 | F 78% |
| 74 | 7.89 to 8.08 | 0.47 | 0.08 | 0.874 | F 80% |
| 75 | 7.93 to 8.15 | 0.44 | 0.09 | 0.873 | F 78% |
| 76 | 8.01 to 8.24 | 0.41 | 0.10 | 0.871 | F 76% |
| 77 | 8.10 to 8.29 | 0.33 | 0.09 | 0.868 | F 73% |
| 78 | 8.19 to 8.33 | 0.32 | 0.09 | 0.866 | F 76% |
| 79 | 8.28 to 8.36 | 0.31 | 0.12 | 0.865 | F 76% |
| 80 | 8.33 to 8.54 | 0.25 | 0.10 | 0.862 | F 69% |
| 81 | 8.39 to 8.62 | 0.30 | 0.10 | 0.859 | F 82% |
| 82 | 8.49 to 8.78 | 0.34 | 0.10 | 0.856 | F 77% |
| 83 | 8.58 to 8.89 | 0.37 | 0.11 | 0.853 | F 73% |
| 84 | 8.64 to 9.09 | 0.53 | 0.13 | 0.848 | F 81% |
| 85 | 8.88 to 9.24 | 0.60 | 0.11 | 0.843 | F 85% |
| 86 | 9.09 to 9.48 | 0.85 | 0.13 | 0.834 | F 82% |
| 87 | 9.26 to 9.72 | 0.72 | 0.07 | 0.827 | F 81% |
| 88 | 9.53 to 9.88 | 0.73 | 0.04 | 0.822 | F 87% |
| 89 | 9.63 to 10.02 | 0.76 | 0.07 | 0.817 | F 85% |
| 90 | 9.79 to 10.13 | 0.73 | 0.05 | 0.812 | F 93% |
| 91 | 9.97 to 10.33 | 0.77 | 0.04 | 0.807 | F 94% |
| 92 | 10.07 to 10.50 | 0.75 | 0.05 | 0.803 | F 91% |
| 93 | 10.46 to 10.77 | 0.61 | 0.04 | 0.790 | F 90% |
| 94 | 10.73 to 11.01 | 0.58 | 0.04 | 0.783 | F 88% |
| 95 | 10.87 to 11.11 | 0.72 | 0.04 | 0.777 | F 80% |
| 96 | 11.06 to 11.32 | 0.71 | 0.04 | 0.771 | F 83% |
| 97 | 11.20 to 11.52 | 0.72 | 0.05 | 0.764 | F 80% |
| 98 | 11.37 to 11.70 | 0.79 | 0.06 | 0.759 | F 74% |
| 99 | 11.58 to 11.86 | 0.83 | 0.06 | 0.752 | F 74% |
| 100 | 11.84 to 12.13 | 0.98 | 0.07 | 0.744 | F 90% |
| 101 | 12.13 to 12.30 | 0.95 | 0.04 | 0.735 | F 79% |
| 102 | 12.78 to 13.13 | 0.19 | 0.06 | 0.709 | F 79% |
| 103 | 12.99 to 13.18 | 0.64 | 0.05 | 0.703 | F 90% |
| 104 | 13.05 to 13.39 | 0.62 | 0.03 | 0.698 | F 96% |
| 105 | 13.84 to 13.94 | 1.02 | 0.01 | 0.673 | F 87% |
| 106 | 13.92 to 14.02 | 0.87 | 0.02 | 0.670 | F 91% |
| 107 | 14.14 to 14.24 | 0.67 | 0.01 | 0.662 | F 76% |
| 108 | 14.34 to 14.64 | 0.78 | 0.09 | 0.653 | F 82% |
| 109 | 14.39 to 14.90 | 0.72 | 0.10 | 0.648 | F 79% |
| 110 | 14.89 to 15.12 | 1.25 | 0.06 | 0.633 | F 84% |
| 111 | 15.05 to 15.58 | 0.95 | 0.03 | 0.622 | F 87% |
| 112 | 15.52 to 15.73 | 0.50 | 0.13 | 0.609 | F 76% |
| 113 | 15.63 to 15.87 | 0.88 | 0.10 | 0.606 | F 85% |
| 114 | 15.79 to 15.92 | 0.74 | 0.19 | 0.601 | F 94% |
| 115 | 15.90 to 16.17 | 0.65 | 0.16 | 0.596 | F 94% |
| 116 | 16.40 to 16.48 | 0.61 | 0.15 | 0.580 | F 93% |
| 117 | 16.47 to 16.66 | 0.35 | 0.14 | 0.575 | F 77% |
| 118 | 16.60 to 16.84 | 0.27 | 0.04 | 0.569 | F 72% |
| 119 | 17.46 to 17.56 | 0.53 | 0.01 | 0.541 | F 99% |
| 120 | 17.58 to 17.73 | 0.55 | 0.01 | 0.536 | F 96% |

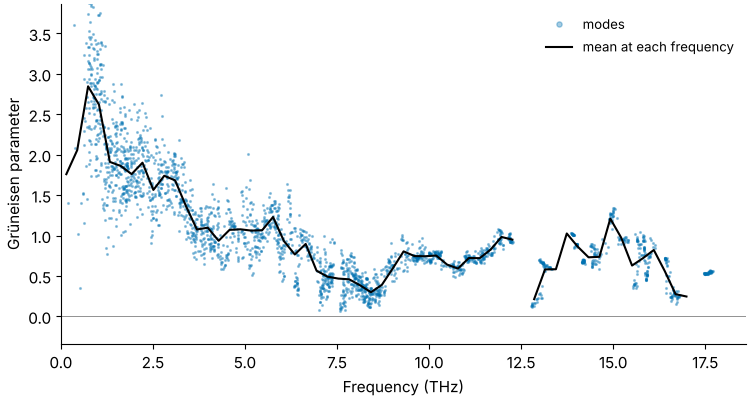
The volume Grüneisen parameters of 2,500 modes of S1 picked at random from the mesh, of which 17 lie outside the plot. A positive one softens as the crystal swells. Modes with a negative one hold 0.0% of the heat capacity at 300 K.

### Expansion to first order

Warming at a fixed cell builds up a thermal pressure, positive in compression, whose slope with temperature is Σ c·γᵢ/V over the modes, where c is a mode's heat capacity. Letting the cell yield turns that into α = S·Σ c·γ/V. At 300 K, Cv = 2.6232 k per atom and V = 15.470 Å³ per atom, so Cv/V = 2.3411 MPa/K.

| Direction | γ, weighted by heat capacity | Thermal pressure's slope (MPa/K) | α (10⁻⁶/K) |
| --- | --- | --- | --- |
| xx | 1.170 | 2.739 | 26.31 |
| yy | 1.217 | 2.850 | 23.73 |
| zz | 1.133 | 2.653 | 8.74 |
| yz | −0.159 | −0.373 | −12.46 |
| xz | 0.034 | 0.081 | −1.37 |
| xy | 0.151 | 0.353 | 19.76 |

The first three add up to a volume coefficient of 58.8×10⁻⁶/K, and the shears are engineering strains. The tensor's principal values are 6.0, 17.0, 35.8×10⁻⁶/K. Zero-point motion alone swells the static cell by 0.71% in volume. The heat capacity at constant pressure adds T·V·α·C·α, which is 0.0586 k per atom at 300 K.

| T (K) | γ = αBV/Cv | α along a (10⁻⁶/K) | along b | along c | α volume | Volume over the static one (%) | Cp (J/(K mol of atoms)) |
| --- | --- | --- | --- | --- | --- | --- | --- |
| 30 | 2.171 | 9.99 | 8.18 | 3.82 | 20.17 | 0.731 | 4.089 |
| 40 | 2.035 | 13.04 | 10.29 | 4.68 | 25.90 | 0.754 | 5.604 |
| 50 | 1.918 | 15.45 | 11.89 | 5.47 | 30.42 | 0.783 | 6.989 |
| 75 | 1.684 | 19.54 | 14.74 | 7.25 | 38.52 | 0.870 | 10.100 |
| 100 | 1.524 | 21.93 | 16.72 | 8.75 | 43.96 | 0.973 | 12.763 |
| 125 | 1.418 | 23.38 | 18.21 | 9.96 | 47.88 | 1.088 | 14.976 |
| 150 | 1.345 | 24.31 | 19.35 | 10.93 | 50.82 | 1.212 | 16.780 |
| 200 | 1.258 | 25.39 | 20.89 | 12.32 | 54.79 | 1.477 | 19.410 |
| 250 | 1.212 | 25.96 | 21.83 | 13.20 | 57.22 | 1.757 | 21.133 |
| 300 | 1.184 | 26.31 | 22.43 | 13.77 | 58.78 | 2.047 | 22.298 |
| 350 | 1.166 | 26.52 | 22.83 | 14.16 | 59.82 | 2.344 | 23.119 |
| 400 | 1.155 | 26.67 | 23.11 | 14.43 | 60.55 | 2.645 | 23.724 |
| 450 | 1.146 | 26.78 | 23.31 | 14.62 | 61.07 | 2.949 | 24.188 |
| 500 | 1.140 | 26.85 | 23.46 | 14.77 | 61.46 | 3.256 | 24.557 |
| 600 | 1.132 | 26.95 | 23.65 | 14.96 | 61.98 | 3.873 | 25.118 |
| 700 | 1.128 | 27.02 | 23.78 | 15.08 | 62.31 | 4.495 | 25.538 |
| 800 | 1.124 | 27.06 | 23.86 | 15.16 | 62.52 | 5.119 | 25.880 |

Under 30 K the mesh is too coarse for the few modes that count. By 900 K the strain from warming has passed 1.7% in the mean or 3% in one direction, and a theory of first order gives no value.

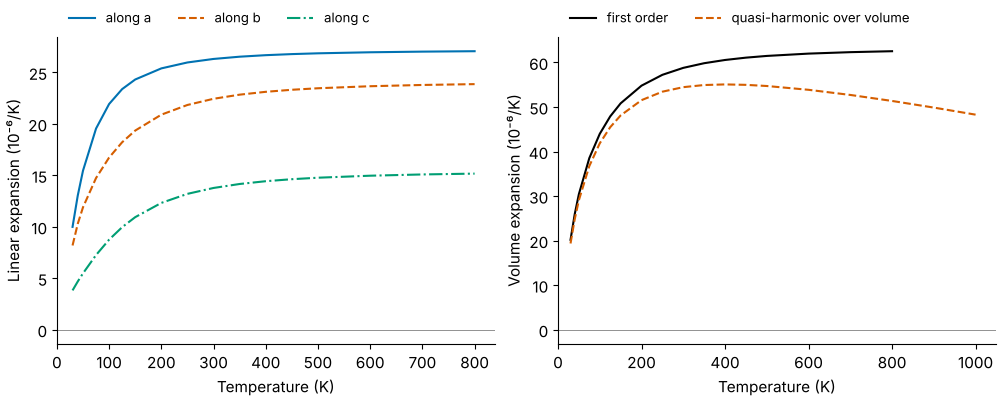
The coefficients of thermal expansion of S1, along the conventional cell's axes to first order (left) and of its volume (right). The first-order curves end before the strain from warming passes 1.7% in the mean or 3% in one direction. The quasi-harmonic curve ends where its least free energy leaves the volumes in the fit, or at 1,000 K.

### The quasi-harmonic approximation over volume

At each of these volumes the cell's shape and the atoms were relaxed in the static potential, and the phonons were calculated again. Energies are in meV per atom, the static one being measured from the static minimum.

| Change (%) | Volume (Å³/atom) | Static energy | Static pressure (GPa) | Lowest mode (THz) | Mean (THz) | Phonons' free energy at 0 K | 300 K | 600 K | 900 K | In the fit |
| --- | --- | --- | --- | --- | --- | --- | --- | --- | --- | --- |
| −3.5 | 14.929 | 3.09 | 1.913 | 0.19 | 7.187 | 44.58 | −5.61 | −127.59 | −288.26 | no |
| −2.0 | 15.161 | 0.97 | 1.031 | 0.18 | 7.104 | 44.07 | −6.86 | −129.92 | −291.70 | yes |
| −1.0 | 15.315 | 0.24 | 0.495 | 0.18 | 7.050 | 43.73 | −7.79 | −131.67 | −294.29 | yes |
| 0.0 | 15.470 | 0.00 | 0.000 | 0.18 | 6.997 | 43.41 | −8.71 | −133.40 | −296.86 | yes |
| 1.0 | 15.625 | 0.22 | −0.447 | 0.17 | 6.946 | 43.09 | −9.67 | −135.24 | −299.59 | yes |
| 2.0 | 15.779 | 0.85 | −0.848 | 0.17 | 6.901 | 42.81 | −10.57 | −136.95 | −302.13 | yes |
| 3.5 | 16.011 | 2.47 | −1.372 | 0.17 | 6.848 | 42.48 | −11.45 | −138.61 | −304.59 | yes |
| 5.0 | 16.243 | 4.83 | −1.870 | 0.16 | 6.789 | 42.12 | −12.57 | −140.73 | −307.74 | yes |
| 7.0 | 16.553 | 9.01 | −2.432 | 0.16 | 6.717 | 41.67 | −14.00 | −143.45 | −311.78 | yes |
| 9.5 | 16.940 | 15.59 | −2.990 | 0.15 | 6.635 | 41.16 | −15.68 | −146.66 | −316.56 | no |

Modes that are imaginary or under 0.1 THz are left out of the sums, and take their entropy with them. So the fit uses the longest run of volumes round the static one in which a real lowest mode keeps a third of its frequency, the share that is left out changes by under 0.05%, the cell relaxed, and the results lie on smooth curves.

The static energy is fitted by a third-order Birch–Murnaghan curve, which gives the calculated pressures within 0.03 GPa, and the phonons' free energy by a parabola, which misses it at 300 K by at most 0.149 meV per atom. Their sum F is least at the equilibrium volume. There B = V·∂²F/∂V², α = (∂s/∂V)/B with s the entropy, and Cp = Cv + T·V·B·α².

| T (K) | Volume (Å³/atom) | B (GPa) | α volume (10⁻⁶/K) | The same to first order | Cp (J/(K mol of atoms)) |
| --- | --- | --- | --- | --- | --- |
| 0 | 15.5772 | 45.8 | 0.0 | 0.0 | 0.000 |
| 50 | 15.5887 | 45.7 | 29.1 | 30.4 | 7.050 |
| 75 | 15.6016 | 45.5 | 36.7 | 38.5 | 10.157 |
| 100 | 15.6169 | 45.4 | 41.8 | 44.0 | 12.813 |
| 125 | 15.6339 | 45.2 | 45.5 | 47.9 | 15.018 |
| 150 | 15.6524 | 45.1 | 48.1 | 50.8 | 16.812 |
| 200 | 15.6914 | 44.8 | 51.5 | 54.8 | 19.417 |
| 250 | 15.7328 | 44.5 | 53.4 | 57.2 | 21.110 |
| 300 | 15.7752 | 44.3 | 54.4 | 58.8 | 22.242 |
| 350 | 15.8184 | 44.0 | 54.9 | 59.8 | 23.027 |
| 400 | 15.8623 | 43.8 | 55.1 | 60.6 | 23.593 |
| 450 | 15.9058 | 43.6 | 55.0 | 61.1 | 24.015 |
| 500 | 15.9496 | 43.4 | 54.7 | 61.5 | 24.340 |
| 600 | 16.0363 | 43.2 | 53.9 | 62.0 | 24.803 |
| 700 | 16.1219 | 43.0 | 52.7 | 62.3 | 25.114 |
| 800 | 16.2062 | 42.9 | 51.4 | 62.5 | 25.334 |
| 900 | 16.2883 | 43.0 | 49.9 | none | 25.496 |
| 1000 | 16.3687 | 43.1 | 48.3 | none | 25.617 |

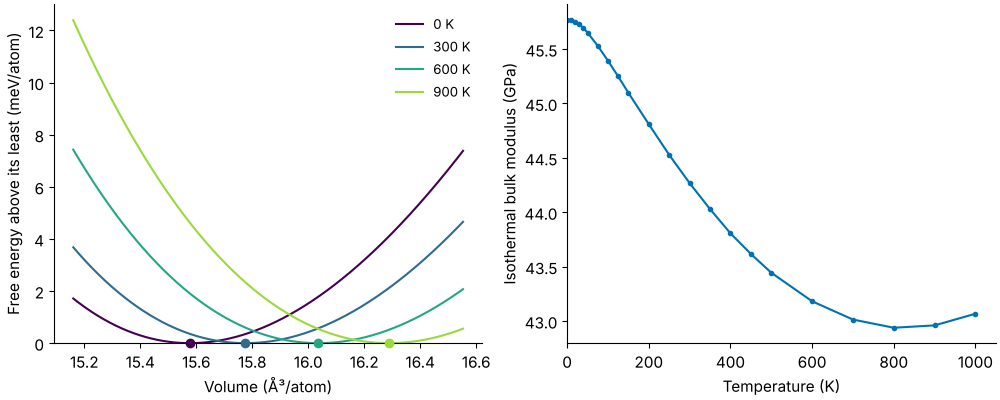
The fitted quasi-harmonic free energy of S1 against volume, each curve measured from its own lowest value, with a dot on each minimum that lies inside the range (left). The bulk modulus is the curvature at the minimum (right).

### Error bars

The first-order calculation was repeated with a supercell of 1120 atoms, a mesh of 8×4×4 and strains of ±1.0%. Its lowest mode is 0.24 THz. At 300 K the two runs give the following.

| Run | α along a (10⁻⁶/K) | along b | along c | α volume | γ = αBV/Cv | Static B (GPa) | Cp (J/(K mol of atoms)) | Entropy (J/(K mol of atoms)) |
| --- | --- | --- | --- | --- | --- | --- | --- | --- |
| Main | 26.31 | 22.43 | 13.77 | 58.78 | 1.18 | 47.15 | 22.30 | 31.29 |
| Repeated | 26.40 | 23.55 | 13.68 | 59.42 | 1.20 | 47.13 | 22.31 | 31.29 |

The fit over volume was repeated without an outer volume.

| Fit | B (GPa) | α volume (10⁻⁶/K) |
| --- | --- | --- |
| All volumes | 44.27 | 54.45 |
| Without the largest | 46.22 | 51.07 |

The potential was tested against r²SCAN+rVV10 in a cell of 40 atoms of S1, at rest and with every atom moved at random by about 0.06 Å along each axis, one way and then the opposite way. The part of the forces that changes sign is harmonic, and the part that keeps its sign is anharmonic.

| Part | DFT's rms force (eV/Å) | The potential's over DFT's, by least squares | Rms miss |
| --- | --- | --- | --- |
| Harmonic | 0.8439 | 0.99 | 4% |
| Anharmonic | 0.2277 | 0.98 | 4% |

Scaling each set of constants to match DFT gives a further row. The expansion goes as the cubic constants over the square of the harmonic ones, γ as their plain ratio, B as the harmonic ones, and the entropy as −1.5R times their logarithm.

| Value | Source | Arithmetic | Change |
| --- | --- | --- | --- |
| Volume expansion, first order (10⁻⁶/K) | supercell, mesh and strain | 59.42 − 58.78 | 0.64 |
| Volume expansion, first order (10⁻⁶/K) | the two theories | 54.45 − 58.78 | −4.33 |
| Volume expansion, first order (10⁻⁶/K) | the potential against DFT | 58.78 × (0.99²/0.98 − 1) | 0.01 |
| Volume expansion, quasi-harmonic over volume (10⁻⁶/K) | the two theories | 58.78 − 54.45 | 4.33 |
| Volume expansion, quasi-harmonic over volume (10⁻⁶/K) | the fit's range | 51.07 − 54.45 | −3.38 |
| Volume expansion, quasi-harmonic over volume (10⁻⁶/K) | the potential against DFT | 54.45 × (0.99²/0.98 − 1) | 0.01 |
| Grüneisen parameter, αBV/Cv | supercell, mesh and strain | 1.20 − 1.18 | 0.02 |
| Grüneisen parameter, αBV/Cv | the two theories | −4.33 × 0.0201, which is BV/Cv in 10⁶ K | −0.09 |
| Grüneisen parameter, αBV/Cv | the potential against DFT | 1.18 × (0.99/0.98 − 1) | 0.01 |
| Cp (J/(K mol of atoms)) | supercell, mesh and strain | 22.31 − 22.30 | 0.01 |
| Cp (J/(K mol of atoms)) | the expansion's bar | 2 × 4.38/58.78 × 0.49, which is Cp − Cv | 0.07 |
| Vibrational entropy (J/(K mol of atoms)) | supercell, mesh and strain | 31.29 − 31.29 | 0.00 |
| Vibrational entropy (J/(K mol of atoms)) | the potential against DFT | 1.5R × ln 0.99 | −0.13 |
| Static bulk modulus (GPa) | supercell, mesh and strain | 47.13 − 47.15 | −0.02 |
| Static bulk modulus (GPa) | the potential against DFT | 47.15 × (1/0.99 − 1) | 0.48 |
| Bulk modulus, quasi-harmonic over volume (GPa) | the fit's range | 46.22 − 44.27 | 1.95 |
| Bulk modulus, quasi-harmonic over volume (GPa) | the potential against DFT | 44.27 × (1/0.99 − 1) | 0.45 |

A value's bar is the root of the sum of the squares of its changes, and at least one in the last place that is printed.

## The polymorph's values

| At 300 K | Value | Error bar | The bar covers |
| --- | --- | --- | --- |
| Volume expansion, first order (10⁻⁶/K) | 58.8 | ±4.4 | supercell, mesh and strain; the two theories; the potential against DFT |
| Volume expansion, quasi-harmonic over volume (10⁻⁶/K) | 54.4 | ±5.5 | the two theories; the fit's range; the potential against DFT |
| Grüneisen parameter, αBV/Cv | 1.18 | ±0.09 | supercell, mesh and strain; the two theories; the potential against DFT |
| Cp (J/(K mol of atoms)) | 22.30 | ±0.07 | supercell, mesh and strain; the expansion's bar |
| Vibrational entropy (J/(K mol of atoms)) | 31.29 | ±0.13 | supercell, mesh and strain; the potential against DFT |
| Static bulk modulus (GPa) | 47.2 | ±0.5 | supercell, mesh and strain; the potential against DFT |
| Bulk modulus, quasi-harmonic over volume (GPa) | 44.3 | ±2.0 | the fit's range; the potential against DFT |
| Cp (J/(g K)) | 0.321 | ±0.001 | supercell, mesh and strain; the expansion's bar |
| Debye temperature of the hot limit, from the mean square frequency (K) | 523 | not calculated | nothing |

The linear expansion of S1 at 300 K, to first order and in 10⁻⁶/K, is:

| Run | Along a | Along b | Along c | Least principal value | Middle | Greatest |
| --- | --- | --- | --- | --- | --- | --- |
| Main | 26.3 | 22.4 | 13.8 | 6.0 | 17.0 | 35.8 |
| Repeated with other settings | 26.4 | 23.5 | 13.7 | 5.1 | 19.6 | 34.8 |

As a test, six supercells were drawn from the harmonic phonons' own distribution of displacements, with zero-point motion. This is the rms force that the harmonic constants miss in them, as a share of the whole, at the first of 100, 300 and 600 K where it passes 40%. The test's supercell is smaller than the phonons', and has harmonic constants of its own. A large share need not shift an element's mean frequency much.

| T (K) | All atoms of S1 | F | Ga | Rh | Tl |
| --- | --- | --- | --- | --- | --- |
| 600 | 42% | 43% | 36% | 29% | 58% |

No bar covers anharmonicity beyond the quasi-harmonic level or the functional's error. The test against DFT enters only as overall ratios of the forces in a fixed cell, and strains nothing, so the potential's error can be far over these bars, most of all in the bulk modulus. In S1 42% of the rms force at 600 K isn't harmonic, so its values at that temperature and above are rough. No separate long-range electric term is added to the phonons, so the splitting of longitudinal from transverse optical modes is missing at Γ and rough near it. Values above room temperature assume that the phase survives.
